# Growing a film: the amorphous limit and substrates: La2Cr5O18, polymorph S2

The nominal charges in La2Cr5O18 are La +3, Cr +6 and O -2.

Five copies of S1, of 100 atoms each, were melted in the learned potential at 2000 K, which is superheated and no melting point, and held there for 8 ps. Each liquid was relaxed as it stood, and also cooled from 1500 to 400 K at 34.4 K/ps and then relaxed.

To melt it, the crystal was expanded and heated in steps. The slowest element's mean square displacement in each step, as the median of the five, and then in each held liquid over its second half:
```
1200 K  1.32 Å²
1600 K  2.26 Å²
2000 K  5.11 Å²
in the liquids: 5.8 7.3 5.4 5.1 4.0 Å²
```

Energies in meV/atom at 0 K. Strongest Bragg peak (S1 has 0.47; above 0.5 not counted as a glass, a test that a recrystallised sample would pass here). Share of the nominal anions bonded to another one.
```
melt  quench   E - E(S1)  V/V(S1)  Bragg peak  paired anions
   1  at once      +80.7     1.12        0.12           0.00
   2  at once      +67.6     1.05        0.23           0.00
   3  at once      +58.8     1.05        0.14           0.00
   4  at once      +47.2     1.03        0.13           0.00
   5  at once      +72.3     1.06        0.12           0.00
   1  cooled       +48.9     1.05        0.15           0.00
   2  cooled       +39.7     1.06        0.15           0.00
   3  cooled       +45.1     1.06        0.14           0.00
   4  cooled       +38.0     0.99        0.13           0.00
   5  cooled       +43.8     1.01        0.10           0.00
at once: 5 glasses, lowest +47.2, mean +65.3, standard deviation 12.9
cooled: 5 glasses, lowest +38.0, mean +43.1, standard deviation 4.4
```

The samples are small and were cooled in picoseconds, so a real amorphous film would lie lower, and the limit is an upper bound. The standard deviation is between melts, and leaves out the error of the potential. Only lattices were compared, with nothing calculated of the interface or of reactions at it. Matches in large cells often arise by chance.

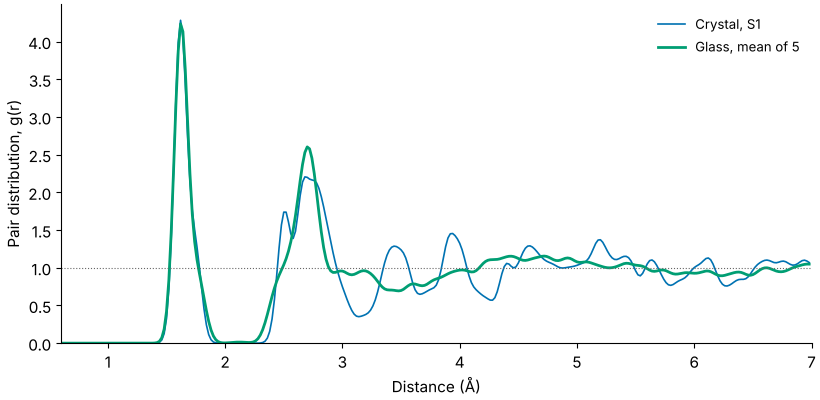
The pair distribution of all atoms in S1 and in the cooled glasses, broadened by 0.05 Å.

Each close polymorph's matches follow. Planes are indexed in the conventional cell on the first line, and a positive strain stretches the film.

```
S2: Cm, a b c 12.793 12.456 5.123, angles 90.0 112.4 90.0, from DFT
substrate  face        film plane  cells, film:substrate  area (Å²)  film's strains (%)
Cu         (1 1 1)     (1 1 0)                       1:8       43.9  +1.70 -1.85
Au         (1 1 1)     (0 1 0)                       1:8       58.3  -0.84 -2.95
MgO        (1 1 1)     (0 1 0)                       1:8       60.7  +1.18 -0.98
LiF        (0 0 1)     (1 1 0)                      2:11       87.0  +0.04 -1.18
GaAs       (0 0 1)     (0 0 1)                       1:5       79.8  +1.42 -1.25
Ge         (0 0 1)     (0 0 1)                       1:5       79.9  +1.50 -1.17
substrates that match: 10 of 29, the first 6 shown
```

```
S3: P1, a b c 8.941 9.013 10.763, angles 68.6 70.8 85.5, from DFT
substrate  face        film plane  cells, film:substrate  area (Å²)  film's strains (%)
MgF2       (1 1 0)     (0 0 1)                       1:4       78.8  -0.40 -1.57
Cu         (1 1 1)     (0 1 0)                      1:17       93.3  +2.59 +0.10
SrTiO3     (0 0 1)     (0 1 0)                       1:6       91.1  +2.88 -2.54
MgO        (1 1 1)     (0 1 0)                      1:12       91.1  +2.97 -2.68
substrates that match: 4 of 29
```

```
S4: P1, a b c 8.925 8.977 10.404, angles 72.5 73.4 87.5, from DFT
substrate  face        film plane  cells, film:substrate  area (Å²)  film's strains (%)
Cu         (1 1 1)     (0 0 1)                      1:15       82.4  +1.84 +1.03
MgF2       (1 1 0)     (0 0 1)                       1:4       78.8  +0.52 -2.11
Ge         (0 0 1)     (0 0 1)                       1:5       79.9  +2.17 -2.27
GaAs       (0 0 1)     (0 0 1)                       1:5       79.8  +2.08 -2.35
Au         (1 1 1)     (0 1 0)                      1:12       87.5  +0.77 -2.48
KTaO3      (0 0 1)     (0 0 1)                       1:5       79.3  +1.76 -2.66
substrates that match: 9 of 29, the first 6 shown
```

```
S5: P1, a b c 8.936 8.978 10.591, angles 72.1 68.9 86.0, from DFT
substrate  face        film plane  cells, film:substrate  area (Å²)  film's strains (%)
MgF2       (1 1 0)     (0 0 1)                       1:4       78.8  -0.57 -1.04
MgO        (1 1 1)     (1 0 0)                      1:12       91.1  +2.24 -1.56
substrates that match: 2 of 29
```

```
S7: P-1, a b c 8.949 8.969 10.628, angles 70.7 74.1 86.8, from DFT
substrate  face        film plane  cells, film:substrate  area (Å²)  film's strains (%)
MgF2       (1 1 0)     (0 0 1)                       1:4       78.8  -0.12 -1.61
Cu         (1 1 1)     (0 0 1)                      1:15       82.4  +2.22 +0.53
Au         (1 1 1)     (0 1 0)                      1:12       87.5  -1.57 -2.84
Ge         (0 0 1)     (0 0 1)                       1:5       79.9  +2.65 -2.85
GaAs       (0 0 1)     (0 0 1)                       1:5       79.8  +2.57 -2.93
MgO        (1 1 1)     (0 1 0)                      1:12       91.1  +0.43 -0.86
substrates that match: 7 of 29, the first 6 shown
```

```
S6: P-1, a b c 8.723 8.975 10.585, angles 71.7 74.1 87.0, from DFT
substrate  face        film plane  cells, film:substrate  area (Å²)  film's strains (%)
Au         (1 1 1)     (0 1 0)                      1:12       87.5  -0.22 -1.27
MgF2       (1 1 0)     (0 0 1)                       1:4       78.8  +2.08 -1.32
BaF2       (1 1 1)     (0 1 1)                       1:6       98.8  +1.39 -0.94
Cu         (1 1 1)     (0 1 1)                      1:18       98.8  +1.42 -0.91
MgO        (1 1 1)     (0 1 0)                      1:12       91.1  +1.81 +0.74
LiF        (0 0 1)     (1 1 1)                      1:15      118.6  +0.69 -2.41
substrates that match: 6 of 29
```

```
S8: Cm, a b c 12.903 12.494 5.038, angles 90.0 112.9 90.0, from DFT
substrate  face        film plane  cells, film:substrate  area (Å²)  film's strains (%)
Cu         (1 1 1)     (1 1 0)                       1:8       43.9  +1.16 -0.05
Au         (1 1 1)     (0 1 0)                       1:8       58.3  -0.25 -2.35
MgO        (1 1 1)     (0 1 0)                       1:8       60.7  +1.78 -0.36
LiF        (0 0 1)     (1 1 0)                      2:11       87.0  +1.30 -1.15
Ge         (0 0 1)     (0 0 1)                       1:5       79.9  +1.19 -2.01
GaAs       (0 0 1)     (0 0 1)                       1:5       79.8  +1.11 -2.09
substrates that match: 9 of 29, the first 6 shown
```

```
S10: P1, a b c 8.854 9.074 10.369, angles 73.0 71.1 87.6, from DFT
substrate  face        film plane  cells, film:substrate  area (Å²)  film's strains (%)
Cu         (1 1 1)     (0 0 1)                      1:15       82.4  +2.54 +0.05
Ge         (0 0 1)     (0 0 1)                       1:5       79.9  +2.20 -2.58
GaAs       (0 0 1)     (0 0 1)                       1:5       79.8  +2.12 -2.66
MgF2       (1 1 0)     (0 0 1)                       1:4       78.8  +0.94 -2.80
KTaO3      (0 0 1)     (0 0 1)                       1:5       79.3  +1.79 -2.97
substrates that match: 5 of 29
```

```
S17: P1, a b c 8.808 9.022 10.697, angles 72.1 68.6 86.4, from DFT
substrate  face        film plane  cells, film:substrate  area (Å²)  film's strains (%)
MgF2       (1 1 0)     (0 0 1)                       1:4       78.8  +0.91 -1.60
Cu         (1 1 1)     (0 1 0)                      1:16       87.8  +2.82 -2.63
MgO        (1 1 1)     (1 0 0)                      1:12       91.1  +1.43 -2.20
SiC        (0 0 0 1)   (1 0 1)                      1:12       98.2  +2.64 -1.46
substrates that match: 4 of 29
```

Those substrates' conventional cells, in Å, as relaxed in r²SCAN+rVV10:
```
Cu       Fm-3m     3.561 3.561 3.561
Au       Fm-3m     4.103 4.103 4.103
MgO      Fm-3m     4.187 4.187 4.187
LiF      Fm-3m     3.977 3.977 3.977
GaAs     F-43m     5.649 5.649 5.649
Ge       Fd-3m     5.654 5.654 5.654
MgF2     P4_2/mnm  4.595 4.595 3.030
SrTiO3   Pm-3m     3.897 3.897 3.897
KTaO3    Pm-3m     3.982 3.982 3.982
BaF2     Fm-3m     6.166 6.166 6.166
SiC      P6_3mc    3.074 3.074 10.063
```
